# Biaxial stretch: CaSm5Po4P3, polymorph S192

The nominal charges in CaSm5Po4P3 are Ca +2, Sm +3, Po -2 and P -3.

## Biaxial stretch of CaSm5Po4P3, polymorph S192

The elastic constants hold for small strains. These calculations go further, to see what it would cost to hold the crystal to a larger substrate. They also follow its gap.

### The set-up

The settings and the unstrained structure are those of the elastic constants: VASP with plane waves up to 600 eV and r²SCAN+rVV10, in a cell of 26 atoms with a 3×2×2 k-mesh. There is no spin polarisation or spin–orbit coupling. The 4f electrons of Sm are frozen in the core, as in the trivalent ion, so any moment of theirs, its coupling to strain and any change of valence are left out. Normal stresses first have the finite basis's offset taken off, which the strained cells put at 0.068 GPa, with tension positive, times the unstrained volume over the cell's own. The unstrained cell keeps a stress of -0.001 -0.005 -0.011 -0.002 -0.003 0.002 GPa, with tension positive and in the order xx, yy, zz, yz, xz, xy. All pressures, stresses and energies here are counted from the unstrained cell's. A gap is the least over the k-mesh and the two k-points at which an earlier k-mesh had its band edges, so an edge that moved elsewhere, or to another k-point that was equivalent before the strain, would be missed. The k-points are in the calculated cell's reciprocal vectors. A relaxation starts from a guess in the open learned potential PET-MAD, as far as that stays near the start, and DFT takes it to forces under 10 meV/Å, or 20 after eight points. One that doesn't get there may end by repeating its best geometry. For each point the listings have VASP's last cycle, its energy in eV and its stress, and then the largest force. The stress is in kbar, in the order xx, yy, zz, xy, yz, zx, and is positive in compression, so a tenth of the mean of the first three is a pressure in GPa. The unstrained cell's last point was:

```
DAV:  14    -0.880976870912E+03    0.26193E-09   -0.11798E-09  1560   0.305E-04
   1 F= -.88097687E+03 E0= -.88097687E+03  d E =-.700903E-07
  in kB      -0.66182    -0.62248    -0.56305    -0.01565     0.02064     0.02609
```

The levels, in eV, are:

```
on the mesh  k = 0.0000 0.0000 0.0000  highest filled 3.1068  lowest empty 3.3021
at an edge   k = 0.0000 0.0000 0.0000  highest filled 3.1068  lowest empty 3.3021
at an edge   k = 0.5000 0.5000 -0.5000  highest filled 2.5959  lowest empty 3.2905
```

The gap is 3.2905 − 3.1068 = 0.1837 eV.

### As a strained film

The (0 0 1) planes are the lattice's most widely spaced, with the normal (0.00, 0.00, 1.00), and are the one orientation tried for a film. That plane is stretched equally in all directions, as a substrate would hold it, with a positive misfit for a stretch, while the atoms, the thickness and the tilt of the cell's third axis relax. The cell is bulk crystal, with no surface or interface.

At a misfit of +1.5% the points were:

```
point 1
DAV:  15    -0.880055954704E+03    0.48633E-07   -0.68771E-07  1984   0.751E-03
   1 F= -.88005595E+03 E0= -.88005594E+03  d E =-.348091E-04
  in kB     -15.42081   -15.77585    -5.04826    -0.07995     0.64268    -0.25792
  largest force 1588.2 meV/Å
point 2
DAV:  11    -0.880695652251E+03   -0.10321E-06   -0.46168E-06  2552   0.966E-03
   1 F= -.88069565E+03 E0= -.88069565E+03  d E =-.128374E-11
  in kB     -15.25562   -17.14744    -2.75682     0.81062     0.14845     0.98655
  largest force 524.5 meV/Å
point 3
DAV:  11    -0.880833172459E+03    0.27323E-06   -0.13027E-06  2008   0.862E-03
   1 F= -.88083317E+03 E0= -.88083317E+03  d E =-.907511E-08
  in kB     -14.06562   -14.47360    -0.00247     0.38381     0.22343    -0.28270
  largest force 297.5 meV/Å
point 4
DAV:  10    -0.880743469472E+03    0.51359E-06   -0.21050E-06  2184   0.122E-02
   1 F= -.88074347E+03 E0= -.88074347E+03  d E =-.275539E-08
  in kB     -15.15671   -14.62562     2.68190     1.51865    -2.63183    -1.58356
  largest force 708.7 meV/Å
point 5
DAV:  10    -0.880860294705E+03    0.38090E-07   -0.19027E-06  2032   0.130E-02
   1 F= -.88086029E+03 E0= -.88086029E+03  d E =-.177347E-08
  in kB     -14.76025   -15.21996    -1.09731     0.80283     0.23649     0.05925
  largest force 107.0 meV/Å
point 6
DAV:   9    -0.880844240933E+03    0.10685E-05   -0.47761E-06  2608   0.119E-02
   1 F= -.88084424E+03 E0= -.88084424E+03  d E =-.483477E-09
  in kB     -14.34863   -15.62396    -0.81937     1.14416     0.16803     0.60796
  largest force 291.7 meV/Å
point 7
DAV:   8    -0.880865744688E+03   -0.12462E-05   -0.11112E-05  3712   0.217E-02
   1 F= -.88086574E+03 E0= -.88086574E+03  d E =-.209772E-08
  in kB     -14.77207   -14.89831    -0.61801     0.71729    -0.06604    -0.13932
  largest force 54.0 meV/Å
point 8
DAV:   8    -0.880862605341E+03   -0.10639E-05   -0.29557E-06  2480   0.149E-02
   1 F= -.88086261E+03 E0= -.88086261E+03  d E =-.242378E-08
  in kB     -14.44340   -15.04046    -0.06204     1.03419    -0.00418     0.26579
  largest force 108.7 meV/Å
point 9
DAV:   8    -0.880866718664E+03    0.34810E-06   -0.33615E-06  2728   0.140E-02
   1 F= -.88086672E+03 E0= -.88086672E+03  d E =-.210232E-08
  in kB     -14.61817   -15.00797    -0.55913     0.82480    -0.01917     0.05837
  largest force 35.3 meV/Å
point 10
DAV:   7    -0.880866879363E+03    0.10863E-05   -0.20623E-06  2064   0.998E-03
   1 F= -.88086688E+03 E0= -.88086688E+03  d E =-.204096E-08
  in kB     -14.62779   -15.03993    -0.61458     0.87267     0.04802     0.04671
  largest force 22.3 meV/Å
point 11
DAV:   6    -0.880867029469E+03   -0.10854E-05   -0.44626E-06  2632   0.162E-02
   1 F= -.88086703E+03 E0= -.88086703E+03  d E =-.239267E-08
  in kB     -14.63798   -14.99574    -0.50591     0.85874     0.00622     0.06656
  largest force 10.1 meV/Å
```

The last point's cell, positions and forces are:

```
  volume of cell :      823.82
      direct lattice vectors                 reciprocal lattice vectors
     7.561115663  0.002858426 -0.008159333     0.132243566  0.035769840  0.001365965
     2.600093674 -9.613069209  0.008997240     0.000037866 -0.104016071 -0.001349428
     0.077285858  0.147056703-11.333194629    -0.000095179 -0.000108329 -0.088238429

 POSITION                                       TOTAL-FORCE (eV/Angst)
 -----------------------------------------------------------------------------------
      5.66690     -4.90777     -3.53719         0.000683     -0.000740      0.000427
      5.77796     -1.16477     -5.28619        -0.000360      0.002465     -0.006993
      8.32415     -6.34357     -7.00000        -0.003143     -0.005817      0.000985
      7.05197     -5.62354    -10.94045        -0.001654     -0.001641      0.002278
      1.95872     -3.01762     -4.40776         0.001081      0.006711     -0.004561
      4.49260     -4.35399     -7.73617         0.005792      0.001401     -0.003165
      6.99389     -3.82600     -5.95943         0.002218     -0.000015     -0.001142
      3.26312     -5.55027     -5.32668        -0.000272      0.000497      0.001357
      5.76204     -3.16052     -9.97024        -0.003744     -0.003177      0.004476
      4.64523     -6.34724     -1.38976         0.000345      0.001601     -0.001073
      9.32662     -8.95596     -7.32460        -0.002191      0.001853      0.003420
      8.05446     -4.45358     -2.20799         0.001643     -0.005721      0.000406
      3.39825     -1.85085     -6.66484         0.005853      0.007010      0.004265
      4.47270     -2.41072     -3.04519        -0.003408     -0.003609      0.005284
      8.13711     -8.33327     -0.36178        -0.002977     -0.002330     -0.003815
      0.58844     -0.59571     -3.80848         0.002590      0.000257     -0.004707
      1.97268     -5.06450     -9.12415        -0.003225      0.003908     -0.006796
      5.95505     -6.77562     -8.40470         0.002885      0.000501      0.001978
      3.34152     -7.80843    -10.07208         0.000128     -0.002572     -0.000448
      3.09131     -3.69236     -0.39396        -0.001489      0.000602      0.002287
      4.35165     -0.23103     -9.29334        -0.001053      0.001672     -0.001461
      5.68295     -9.27629     -1.97652         0.004681      0.000370     -0.001575
      0.75524     -2.15894     -8.48229        -0.001611     -0.001301      0.000021
      9.46845     -7.21635     -2.98603        -0.001726     -0.001045      0.004376
      4.67481     -8.46714     -5.97608         0.000635     -0.004275     -0.000473
      6.97022     -1.61686     -1.08202        -0.001679      0.003394      0.004649
 -----------------------------------------------------------------------------------
    total drift:                               -0.000207      0.001270      0.000757
```

The levels, in eV, are:

```
on the mesh  k = 0.0000 0.0000 0.0000  highest filled 2.9843  lowest empty 3.2086
at an edge   k = 0.0000 0.0000 0.0000  highest filled 2.9843  lowest empty 3.2086
at an edge   k = 0.5000 0.5000 -0.5000  highest filled 2.4882  lowest empty 3.2115
```

The gap is 3.2086 − 2.9843 = 0.2243 eV.

At a misfit of +3.0% the points were:

```
point 1
DAV:  18    -0.879332591018E+03    0.10883E-05   -0.77668E-06  2800   0.970E-03
   1 F= -.87933259E+03 E0= -.87933247E+03  d E =-.239205E-03
  in kB     -26.56421   -26.40074    -8.12745     0.23462     0.45048    -1.17101
  largest force 1788.4 meV/Å
point 2
DAV:  11    -0.880186125074E+03   -0.10904E-06   -0.60999E-06  2648   0.116E-02
   1 F= -.88018613E+03 E0= -.88018613E+03  d E =-.490451E-11
  in kB     -27.82867   -28.92406    -4.89985     1.13431    -0.28118     0.28387
  largest force 703.8 meV/Å
point 3
DAV:  10    -0.880463565349E+03    0.12279E-05   -0.69406E-06  2936   0.173E-02
   1 F= -.88046357E+03 E0= -.88046357E+03  d E =-.136591E-08
  in kB     -27.23779   -27.91232    -2.67004     0.71943     0.29653     0.47698
  largest force 352.3 meV/Å
point 4
DAV:  11    -0.880501183619E+03    0.20821E-06   -0.14750E-06  2048   0.981E-03
   1 F= -.88050118E+03 E0= -.88050118E+03  d E =-.401916E-07
  in kB     -27.63094   -27.76375     0.75476     1.62423    -1.32100    -1.37110
  largest force 436.7 meV/Å
point 5
DAV:  10    -0.880500675255E+03   -0.11217E-06   -0.27026E-06  2248   0.133E-02
   1 F= -.88050068E+03 E0= -.88050068E+03  d E =-.517415E-08
  in kB     -27.22654   -27.26437    -0.60882     1.21368     0.07361     0.54565
  largest force 381.5 meV/Å
point 6
DAV:   9    -0.880544086269E+03   -0.60195E-06   -0.92936E-06  2984   0.124E-02
   1 F= -.88054409E+03 E0= -.88054409E+03  d E =-.120091E-06
  in kB     -27.44110   -27.48769    -0.88990     0.99996     0.24475     0.02696
  largest force 148.9 meV/Å
point 7
DAV:   9    -0.880538867297E+03    0.37358E-06   -0.37505E-06  2576   0.986E-03
   1 F= -.88053887E+03 E0= -.88053887E+03  d E =-.261710E-07
  in kB     -26.99022   -27.10762    -0.25760     1.20770    -0.32106    -0.33502
  largest force 190.1 meV/Å
point 8
DAV:   9    -0.880551291660E+03   -0.70029E-06   -0.27591E-06  2248   0.956E-03
   1 F= -.88055129E+03 E0= -.88055129E+03  d E =-.672214E-07
  in kB     -27.26863   -27.57221    -0.54773     1.15648    -0.00253     0.15414
  largest force 62.8 meV/Å
point 9
DAV:   8    -0.880552230681E+03    0.11636E-05   -0.17231E-06  2096   0.119E-02
   1 F= -.88055223E+03 E0= -.88055223E+03  d E =-.371948E-07
  in kB     -27.27342   -27.28021    -0.65041     1.07935    -0.06058    -0.07696
  largest force 52.5 meV/Å
point 10
DAV:   8    -0.880552796232E+03   -0.86542E-06   -0.12936E-06  1944   0.114E-02
   1 F= -.88055280E+03 E0= -.88055280E+03  d E =-.370138E-07
  in kB     -27.11464   -27.18094    -0.44938     0.98135     0.08637    -0.11012
  largest force 38.7 meV/Å
point 11
DAV:   8    -0.880552161673E+03   -0.20620E-07   -0.10176E-06  1952   0.103E-02
   1 F= -.88055216E+03 E0= -.88055216E+03  d E =-.536713E-07
  in kB     -27.25322   -27.75795    -0.53495     1.21308     0.05939     0.22358
  largest force 58.2 meV/Å
point 12
DAV:   7    -0.880553387403E+03   -0.16267E-06   -0.73125E-06  3304   0.167E-02
   1 F= -.88055339E+03 E0= -.88055339E+03  d E =-.389591E-07
  in kB     -27.22297   -27.32278    -0.52232     1.05109    -0.00949    -0.03057
  largest force 13.5 meV/Å
```

The last point's cell, positions and forces are:

```
  volume of cell :      839.24
      direct lattice vectors                 reciprocal lattice vectors
     7.672851164  0.002924283 -0.008567368     0.130317858  0.035252537  0.001472853
     2.638542428 -9.755241190  0.032457094     0.000037271 -0.102504268 -0.001608096
     0.079126994  0.175920056-11.211771487    -0.000099473 -0.000323679 -0.089197752

 POSITION                                       TOTAL-FORCE (eV/Angst)
 -----------------------------------------------------------------------------------
      5.76077     -4.94465     -3.48236        -0.001044      0.003051      0.000361
      5.86754     -1.18103     -5.22906        -0.005412     -0.005352      0.001420
      8.42867     -6.42022     -6.90820        -0.006068      0.006756     -0.003130
      7.15567     -5.68637    -10.81259        -0.001970      0.000048      0.002722
      1.99921     -3.04133     -4.34704        -0.003781     -0.000976     -0.000362
      4.55531     -4.40490     -7.64212        -0.000600      0.003202     -0.000835
      7.09555     -3.85714     -5.88992        -0.000153     -0.001988      0.002713
      3.31960     -5.59965     -5.24923         0.000274     -0.003471     -0.000413
      5.85515     -3.20163     -9.85007        -0.004542     -0.000789     -0.002149
      4.73803     -6.44623     -1.37177         0.003059      0.001044      0.000077
      9.43025     -9.04281     -7.21123         0.010710     -0.008045     -0.001435
      8.17393     -4.51622     -2.16983         0.002892     -0.002611      0.000883
      3.46134     -1.86641     -6.59779        -0.000271      0.004336      0.004716
      4.54972     -2.43924     -2.99249        -0.003059     -0.000487      0.000135
      8.25349     -8.44793     -0.34880         0.000602      0.000197     -0.001837
      0.60377     -0.62021     -3.76971         0.003585      0.000009     -0.005136
      1.98808     -5.11921     -9.01134        -0.001806      0.001071     -0.003193
      6.03681     -6.84895     -8.28952         0.003761      0.003021      0.001641
      3.37016     -7.87508     -9.94169         0.001224     -0.000554      0.000689
      3.15737     -3.78417     -0.38362         0.002723      0.003557      0.004326
      4.42648     -0.20899     -9.19603        -0.000851     -0.000838      0.000269
      5.77724     -9.40337     -1.94264         0.001740      0.002877     -0.001474
      0.76610     -2.19342     -8.38712         0.002746      0.005114      0.001207
      9.63388     -7.30351     -2.93606        -0.000558     -0.001965     -0.001075
      4.70078     -8.59490     -5.91036        -0.000386     -0.006023     -0.000969
      7.06507     -1.64096     -1.05781        -0.002812     -0.001184      0.000854
 -----------------------------------------------------------------------------------
    total drift:                               -0.000799     -0.001609     -0.000456
```

The levels, in eV, are:

```
on the mesh  k = 0.0000 0.0000 0.0000  highest filled 2.9201  lowest empty 3.1208
at an edge   k = 0.0000 0.0000 0.0000  highest filled 2.9201  lowest empty 3.1208
at an edge   k = 0.5000 0.5000 -0.5000  highest filled 2.3934  lowest empty 3.1347
```

The gap is 3.1208 − 2.9201 = 0.2007 eV.

The stress that the unstrained cell keeps does work on any strain, which would favour one sign. So the strain energy is the energy less V₀ σ₀:ε, where ε is the whole strain of the relaxed cell. Together, the points are:

| misfit (%) | energy (meV/atom) | strain energy (meV/atom) | from the elastic tensor (meV/atom) | mean tension in the plane (GPa) | strain along the normal (%) | space group | gap (eV) |
| --- | --- | --- | --- | --- | --- | --- | --- |
| 0.0 | 0.00 | 0.00 | 0.00 | 0.000 | 0.00 | P1 | 0.184 |
| 1.5 | 4.22 | 4.22 | 4.36 | 1.419 | -1.09 | P1 | 0.224 |
| 3.0 | 16.29 | 16.28 | 17.46 | 2.666 | -2.15 | P1 | 0.201 |

The elastic tensor gives this plane a biaxial modulus M of 99.9 GPa, an energy of M e² per volume, and a strain along the normal of -0.73 e. The strain energies depart from that as the response stops being linear.

A strain can split a band edge or change which band it is, so the gap's slope is given for each side that is shown, from the unstrained point and the nearest other. For each 1% by which the misfit rises it is +27 ± 21 meV when stretched. The error bar is the change when the further point is used instead.

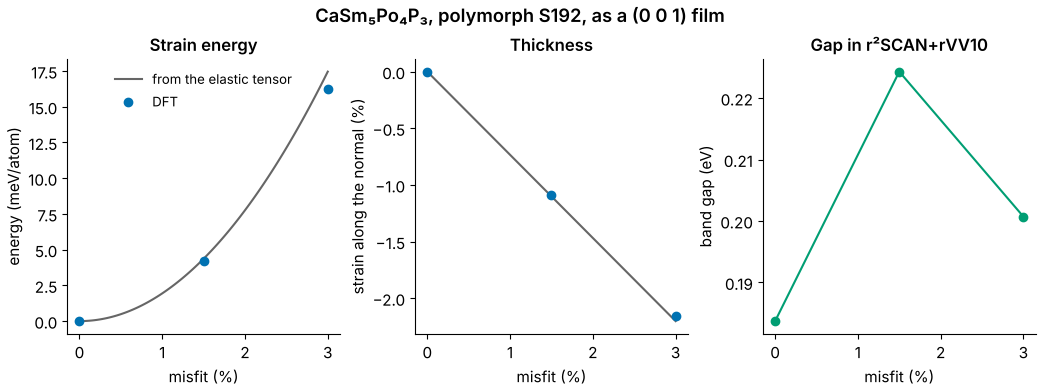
The strain energy of polymorph S192 when its (0 0 1) plane is stretched equally in all directions (left), and its strain along the normal (middle) and its gap in DFT (right). The grey lines are what the elastic tensor predicts.

### How far to trust it

The error bars are those of the fits, and leave out the functional's error and the effect of temperature. These runs follow this polymorph alone, in its own cell and symmetry, so they would miss most transitions. These gaps are those of r²SCAN+rVV10, which are usually too small, so their changes mean more than their sizes.
